# Raman spectra of a single crystal: Ca3Cr2Ga2O3F18, polymorph F1

The nominal charges in Ca3Cr2Ga2O3F18 are Ca +2, Cr +6, Ga +3, O -2 and F -1.

## Ordering F1-1 (P1)

It stands for 85% of the polymorph at 300 K. Its modes are its own, so what follows isn't averaged with other orderings.

The modes are from r²SCAN+rVV10 with a Hubbard U of 4.25 eV on Cr, and the response to a field from HSE06, in our DFT code. The log of the vibrations tells of the spins and the U.

A single crystal shows a mode's Raman tensor entry by entry. With the laser polarised along i and the analyser along j, a line's area goes as the square of the entry ij, summed over a degenerate mode's partners, times (ν₀ − ν)⁴ (n + 1)/ν, as in a powder. The tensors are those calculated for the Raman spectrum, in the Cartesian axes of the relaxed cell, and are printed in its log.

The largest area is that of the mode at 52 cm⁻¹ (A) in the geometry xx, where the squared entry is 0.0466 Å⁴/amu. With that as 100, at 532 nm and 300 K, the areas are:

| cm⁻¹ | Symmetry | xx | yy | zz | yz | xz | xy |
| --- | --- | --- | --- | --- | --- | --- | --- |
| 39.7 | A | 18.3 | 43.5 | 73.5 | 6.4 | 12.6 | 13.1 |
| 44.9 | A | 44.5 | 17.9 | 56.2 | 74.1 | 5.6 | 55.3 |
| 51.6 | A | 100.0 | 0.8 | 73.6 | 17.3 | 7.1 | 18.2 |
| 64.0 | A | 0.2 | 18.7 | 10.1 | 0.0 | 1.1 | 4.5 |
| 75.2 | A | 64.2 | 3.2 | 73.0 | 1.3 | 4.4 | 9.5 |
| 83.6 | A | 0.2 | 0.2 | 0.3 | 2.4 | 0.0 | 0.7 |
| 89.3 | A | 11.5 | 2.8 | 17.2 | 18.2 | 3.6 | 7.3 |
| 93.4 | A | 1.0 | 0.5 | 3.4 | 0.1 | 0.7 | 0.7 |
| 98.7 | A | 2.9 | 2.8 | 0.2 | 0.9 | 0.4 | 0.2 |
| 102.4 | A | 0.2 | 0.0 | 0.4 | 6.3 | 6.5 | 6.2 |
| 107.5 | A | 1.0 | 0.1 | 0.0 | 0.0 | 0.0 | 0.1 |
| 110.3 | A | 8.7 | 0.3 | 3.4 | 11.9 | 0.4 | 0.5 |
| 116.8 | A | 22.3 | 4.8 | 14.6 | 14.9 | 5.2 | 5.6 |
| 124.7 | A | 0.4 | 2.0 | 0.2 | 0.1 | 0.0 | 0.6 |
| 130.9 | A | 10.1 | 3.6 | 0.1 | 1.5 | 0.2 | 3.7 |
| 136.6 | A | 2.7 | 0.1 | 0.8 | 0.0 | 0.2 | 0.6 |
| 142.7 | A | 2.3 | 0.1 | 1.0 | 0.1 | 1.2 | 0.8 |
| 144.6 | A | 3.4 | 1.7 | 0.0 | 1.6 | 0.3 | 0.0 |
| 151.9 | A | 0.1 | 0.4 | 0.0 | 1.7 | 2.1 | 3.3 |
| 156.7 | A | 0.2 | 0.0 | 9.2 | 1.2 | 1.1 | 0.5 |
| 158.1 | A | 3.2 | 1.3 | 0.5 | 0.0 | 0.0 | 0.1 |
| 162.3 | A | 0.1 | 1.6 | 1.2 | 0.0 | 0.1 | 0.0 |
| 167.3 | A | 1.5 | 0.1 | 4.7 | 0.5 | 3.5 | 0.4 |
| 173.8 | A | 1.3 | 1.3 | 0.6 | 0.0 | 0.0 | 0.2 |
| 178.5 | A | 4.1 | 0.2 | 0.2 | 0.0 | 1.6 | 2.1 |
| 185.6 | A | 0.3 | 0.3 | 1.7 | 3.9 | 0.5 | 0.9 |
| 188.9 | A | 4.7 | 0.6 | 3.0 | 0.0 | 0.2 | 0.0 |
| 192.5 | A | 0.6 | 0.1 | 0.8 | 0.0 | 0.1 | 4.5 |
| 198.1 | A | 2.5 | 1.4 | 1.1 | 1.0 | 0.3 | 0.2 |
| 206.9 | A | 2.5 | 0.3 | 0.4 | 0.0 | 2.0 | 0.3 |
| 209.0 | A | 0.7 | 0.2 | 1.6 | 0.2 | 0.0 | 1.0 |
| 214.7 | A | 0.0 | 6.6 | 2.0 | 0.1 | 1.0 | 3.3 |
| 222.1 | A | 2.1 | 0.0 | 3.1 | 0.1 | 0.2 | 0.0 |
| 228.6 | A | 0.0 | 7.9 | 12.4 | 0.4 | 0.5 | 0.0 |
| 234.3 | A | 3.3 | 1.7 | 3.0 | 0.0 | 1.2 | 0.0 |
| 237.5 | A | 0.5 | 0.4 | 1.8 | 0.1 | 0.5 | 1.4 |
| 251.9 | A | 2.1 | 0.0 | 0.6 | 1.2 | 5.0 | 0.8 |
| 255.6 | A | 10.5 | 22.3 | 1.5 | 1.5 | 13.7 | 1.5 |
| 270.6 | A | 0.3 | 2.7 | 3.8 | 0.0 | 0.5 | 3.7 |
| 271.2 | A | 1.5 | 2.4 | 7.0 | 0.0 | 4.0 | 0.0 |
| 275.8 | A | 2.2 | 0.6 | 0.2 | 4.8 | 1.3 | 0.9 |
| 280.0 | A | 3.4 | 1.1 | 0.6 | 0.1 | 3.1 | 0.6 |
| 288.8 | A | 0.4 | 1.2 | 3.0 | 0.2 | 0.0 | 0.3 |
| 298.9 | A | 3.8 | 0.0 | 0.4 | 0.5 | 0.8 | 0.2 |
| 302.5 | A | 9.3 | 0.2 | 10.8 | 6.9 | 0.2 | 7.3 |
| 307.7 | A | 1.5 | 4.1 | 1.1 | 0.0 | 2.6 | 2.4 |
| 312.6 | A | 0.2 | 0.4 | 0.6 | 0.4 | 1.0 | 0.0 |
| 320.5 | A | 0.6 | 0.1 | 1.1 | 0.2 | 6.6 | 3.9 |
| 326.3 | A | 0.0 | 0.1 | 0.3 | 0.1 | 0.1 | 1.5 |
| 333.4 | A | 3.0 | 0.3 | 2.2 | 0.2 | 0.1 | 0.3 |
| 336.5 | A | 0.3 | 0.2 | 3.2 | 0.0 | 1.8 | 0.1 |
| 346.1 | A | 7.3 | 0.0 | 3.9 | 0.2 | 0.0 | 1.3 |
| 348.8 | A | 0.1 | 3.9 | 0.4 | 0.1 | 0.1 | 0.1 |
| 353.9 | A | 0.1 | 0.7 | 0.1 | 0.7 | 0.0 | 3.1 |
| 360.7 | A | 11.6 | 0.1 | 0.0 | 0.7 | 0.5 | 0.0 |
| 362.4 | A | 1.8 | 0.0 | 1.1 | 1.1 | 0.5 | 0.0 |
| 369.3 | A | 1.0 | 7.3 | 0.0 | 2.0 | 0.2 | 0.0 |
| 377.0 | A | 0.6 | 0.6 | 8.3 | 0.2 | 0.1 | 0.3 |
| 381.2 | A | 0.1 | 4.7 | 1.2 | 6.6 | 3.9 | 0.4 |
| 383.6 | A | 1.4 | 0.8 | 2.0 | 0.7 | 0.5 | 0.3 |
| 387.7 | A | 0.1 | 0.0 | 2.6 | 0.0 | 0.1 | 1.3 |
| 401.9 | A | 0.2 | 0.4 | 0.1 | 0.4 | 0.0 | 0.3 |
| 425.1 | A | 1.2 | 0.0 | 0.6 | 2.6 | 0.1 | 0.6 |
| 460.9 | A | 3.7 | 1.4 | 0.2 | 0.1 | 0.2 | 0.0 |
| 466.5 | A | 0.0 | 0.1 | 0.9 | 0.1 | 0.3 | 0.0 |
| 487.1 | A | 0.1 | 1.2 | 8.4 | 0.0 | 0.5 | 0.1 |
| 487.5 | A | 6.9 | 5.3 | 7.5 | 0.0 | 0.0 | 0.2 |
| 493.5 | A | 5.0 | 0.1 | 0.0 | 0.0 | 0.5 | 0.1 |
| 504.6 | A | 5.7 | 0.1 | 2.2 | 0.6 | 0.2 | 0.1 |
| 519.6 | A | 0.6 | 0.0 | 2.5 | 2.5 | 0.8 | 1.3 |
| 546.3 | A | 0.3 | 4.2 | 0.0 | 0.2 | 0.0 | 0.0 |
| 558.1 | A | 5.2 | 15.5 | 11.7 | 0.3 | 0.2 | 0.0 |
| 571.6 | A | 0.0 | 0.0 | 0.4 | 0.0 | 0.1 | 0.0 |
| 580.7 | A | 0.6 | 0.7 | 0.1 | 0.3 | 0.0 | 0.0 |
| 590.0 | A | 25.0 | 8.1 | 20.4 | 0.6 | 0.1 | 0.1 |
| 593.1 | A | 26.2 | 8.7 | 20.8 | 0.4 | 0.5 | 0.0 |
| 638.9 | A | 5.7 | 8.9 | 7.8 | 0.0 | 0.0 | 0.2 |
| 655.6 | A | 3.3 | 6.6 | 5.3 | 0.0 | 0.1 | 0.3 |
| 678.4 | A | 13.1 | 9.5 | 7.7 | 0.1 | 0.0 | 0.0 |
| 990.7 | A | 15.9 | 40.6 | 78.8 | 29.1 | 8.3 | 5.3 |
| 1609.6 | A | 7.8 | 1.6 | 14.5 | 0.7 | 3.7 | 0.2 |

The polar modes' values are for transverse waves, and a geometry that makes a longitudinal or an oblique wave would shift them.

The Raman tensors are static ones, which hold for a laser well below the crystal's electronic transitions. On its k-mesh, r²SCAN+rVV10+U gives a gap of 1.01 eV and a smallest direct gap of 2.54 eV. The HSE06 run for the field gives a gap of 2.93 eV on its own mesh. The laser's 2.33 eV lies within the range of these gaps, so the light may be absorbed, and the scattering may be resonant or nearly so.

These gaps are only a guide to where absorption starts, since semilocal functionals tend to make gaps too small, a k-mesh can miss the band edges, and excitons are left out. The modes' frequencies and symmetries don't depend on the laser, but the strengths are those of scattering far from resonance, and a spectrum measured with this laser may have different ones.

A band gap doesn't give the energies of any transitions within the d shell of Cr, which can lie below it. One near the laser's energy could change the lines' strengths.

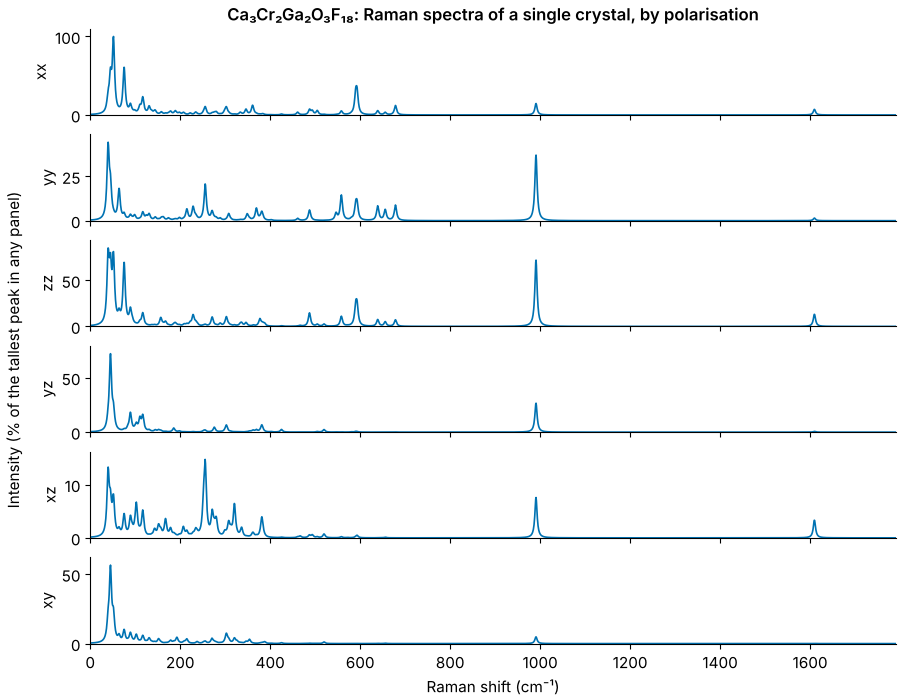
The Raman spectra of a single crystal of ordering F1-1 (P1) at 532 nm and 300 K, with resonance left out. Each panel's two letters are the Cartesian axes along which the incoming and the scattered light are polarised, and each has its own scale. Lines are drawn 6 cm⁻¹ wide.
